# Inelastic neutron scattering: CaNi5Sn3, polymorph S1

CaNi5Sn3 is treated as an alloy, with no charges.

The phonons here are calculated in the learned interatomic potential that was used for the structure search.

A neutron that creates a phonon loses that phonon's energy, so the scattering at each momentum transfer Q maps the spectrum. For one mode of angular frequency ω and eigenvector e, the strength is |Σ b·exp(−Q·U·Q/2)·(Q·e)/√m|²·(n + 1)·ħ/(2ω). Σ runs over the primitive cell's N atoms, b is the natural element's coherent scattering length in pymatgen's table, U the atom's mean square displacement, m its mass and n the mode's occupation. The dynamical matrix is taken at Q with the atoms' positions in its phases, so e already holds the phase factor through which the atoms interfere. S(Q, E) is the sum of the strengths in an energy bin, averaged over the directions of Q, and divided by N and by the bin's width. Modes under 0.1 THz are left out.

## Polymorph S1

The phonons are the learned potential's, from a supercell of 2520 atoms. In each of 40 shells of Q, 0.25 1/Å thick, 100 vectors were drawn at random. The table gives S(Q, E) in thousandths of fm² per meV and atom, averaged over ranges of Q in 1/Å. Empty rows are skipped. Below the optical modes the scattering comes from few of the vectors, and is the least sure. Warming fills the low modes, but its thermal factor also weakens every one-phonon line, so the warm spectrum can lie under the cold one at high energies.

| Energy (meV) | 20 K, Q 0 to 2 | 20 K, Q 2 to 4 | 20 K, Q 4 to 6 | 20 K, Q 6 to 8 | 20 K, Q 8 to 10 | 300 K, Q 2 to 10 |
| --- | --- | --- | --- | --- | --- | --- |
| 0.0 to 0.9 | 0.0 | 0.5 | 0.2 | 0.3 | 32.4 | 62.7 |
| 0.9 to 1.8 | 0.2 | 35.6 | 37.7 | 9.7 | 27.1 | 235.7 |
| 1.8 to 2.8 | 0.3 | 1.2 | 42.2 | 42.3 | 34.1 | 199.9 |
| 2.8 to 3.7 | 0.3 | 5.8 | 27.5 | 58.2 | 71.7 | 218.4 |
| 3.7 to 4.6 | 0.7 | 9.0 | 32.5 | 23.6 | 58.2 | 144.5 |
| 4.6 to 5.5 | 0.7 | 4.8 | 43.3 | 48.7 | 92.3 | 182.4 |
| 5.5 to 6.4 | 1.0 | 16.5 | 77.5 | 100.9 | 151.0 | 304.4 |
| 6.4 to 7.4 | 1.3 | 25.0 | 61.6 | 104.9 | 159.3 | 268.9 |
| 7.4 to 8.3 | 2.1 | 38.7 | 109.2 | 191.5 | 289.1 | 429.9 |
| 8.3 to 9.2 | 1.9 | 42.2 | 110.7 | 197.0 | 302.1 | 413.9 |
| 9.2 to 10.1 | 3.1 | 61.2 | 168.4 | 287.4 | 427.8 | 555.9 |
| 10.1 to 11.0 | 4.9 | 87.4 | 224.4 | 391.7 | 621.7 | 679.6 |
| 11.0 to 12.0 | 3.2 | 59.2 | 163.2 | 250.4 | 430.3 | 454.0 |
| 12.0 to 12.9 | 2.3 | 43.2 | 104.7 | 199.8 | 295.4 | 308.6 |
| 12.9 to 13.8 | 3.0 | 46.1 | 119.7 | 203.0 | 323.8 | 316.6 |
| 13.8 to 14.7 | 3.5 | 47.9 | 121.2 | 219.9 | 342.8 | 315.3 |
| 14.7 to 15.6 | 5.0 | 50.0 | 122.4 | 209.3 | 344.2 | 288.6 |
| 15.6 to 16.6 | 2.6 | 42.3 | 109.8 | 185.1 | 298.9 | 248.5 |
| 16.6 to 17.5 | 5.3 | 73.2 | 187.9 | 314.9 | 496.7 | 407.3 |
| 17.5 to 18.4 | 2.3 | 31.2 | 83.4 | 148.4 | 217.3 | 179.4 |
| 18.4 to 19.3 | 4.3 | 61.3 | 151.4 | 271.3 | 398.6 | 319.4 |
| 19.3 to 20.2 | 5.9 | 57.1 | 146.7 | 280.0 | 432.8 | 316.4 |
| 20.2 to 21.2 | 7.6 | 104.4 | 266.9 | 473.3 | 718.6 | 531.4 |
| 21.2 to 22.1 | 5.2 | 46.7 | 108.7 | 204.8 | 329.1 | 227.0 |
| 22.1 to 23.0 | 6.8 | 54.6 | 140.9 | 253.1 | 370.4 | 262.6 |
| 23.0 to 23.9 | 8.0 | 47.9 | 120.4 | 220.0 | 361.5 | 233.4 |
| 23.9 to 24.9 | 9.8 | 49.0 | 132.5 | 245.7 | 376.8 | 246.9 |
| 24.9 to 25.8 | 5.5 | 30.9 | 84.5 | 153.9 | 235.6 | 153.8 |
| 25.8 to 26.7 | 5.0 | 31.9 | 91.5 | 160.5 | 238.5 | 156.7 |
| 26.7 to 27.6 | 8.0 | 46.3 | 101.0 | 199.4 | 347.7 | 202.8 |
| 27.6 to 28.5 | 3.6 | 16.1 | 49.1 | 98.2 | 157.1 | 92.0 |
| 28.5 to 29.5 | 4.8 | 20.5 | 59.5 | 122.9 | 193.8 | 112.0 |
| 29.5 to 30.4 | 4.7 | 16.0 | 42.8 | 86.4 | 135.6 | 77.9 |
| 30.4 to 31.3 | 6.7 | 21.0 | 50.2 | 120.1 | 185.3 | 102.3 |
| 31.3 to 32.2 | 8.8 | 20.9 | 66.8 | 149.7 | 225.3 | 124.8 |
| 32.2 to 33.1 | 9.8 | 27.1 | 77.4 | 178.7 | 262.7 | 145.3 |
| 33.1 to 34.1 | 5.0 | 9.9 | 33.3 | 74.3 | 103.3 | 58.2 |
| 34.1 to 35.0 | 2.7 | 3.4 | 9.0 | 26.7 | 42.6 | 21.1 |
| 35.0 to 35.9 | 0.4 | 0.8 | 2.9 | 6.8 | 7.2 | 4.7 |

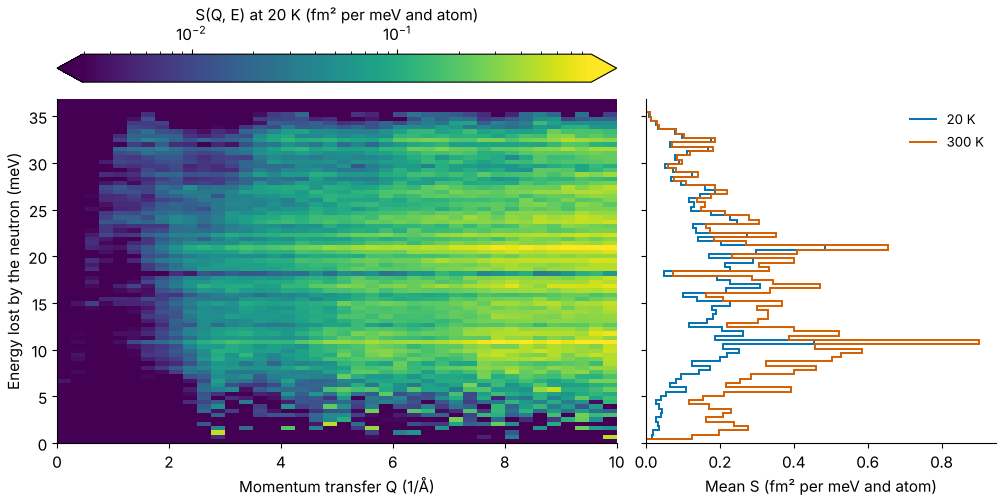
The coherent one-phonon scattering by a powder of S1 at 20 K (left, on a logarithmic scale), and its mean over Q from 2 to 10 1/Å at two temperatures (right). The speckle comes from sampling 100 vectors in each shell of Q.

These are the peaks of the mean spectrum at 20 K. A peak is a bin, 0.46 meV wide, that stands over three combined standard errors above the dip between it and any higher one. The search starts after the first bin that lies wholly above 0.1 THz, and at most the ten highest are listed.

| Energy (meV) | THz | S (fm² per meV and atom) | Standard error of S over ten batches of directions |
| --- | --- | --- | --- |
| 9.9 | 2.39 | 0.2526 | ±0.0058 |
| 10.8 | 2.62 | 0.4540 | ±0.0062 |
| 11.7 | 2.84 | 0.2637 | ±0.0038 |
| 15.0 | 3.62 | 0.2263 | ±0.0065 |
| 16.8 | 4.06 | 0.3080 | ±0.0077 |
| 19.6 | 4.73 | 0.2884 | ±0.0063 |
| 20.9 | 5.06 | 0.4831 | ±0.0080 |
| 22.3 | 5.40 | 0.2744 | ±0.0055 |
| 23.7 | 5.73 | 0.2465 | ±0.0048 |
| 26.9 | 6.51 | 0.1872 | ±0.0050 |

## Limits

The bars cover the sampling alone. Incoherent scattering, absorption, scattering by several phonons and the modes' widths are left out, as is which Q and E an instrument can reach.
